# The search for the structures of BaSrV3PbO9 (part 2 of 2)

The nominal charges in BaSrV3PbO9 are Ba +2, Sr +2, V +4, Pb +2 and O -2. A search relaxed 31553 starts, in cells of up to 60 atoms, and found 3113 distinct states, numbered from the lowest. These energies come from a learned interatomic potential, not from DFT, and are for static structures at zero pressure. They are in meV per atom above the lowest state. A structure is given by its space group, its conventional cell in Å and degrees, and one atom of each site, with its Wyckoff position and fractional coordinates. Wave vectors and meshes refer to the primitive cell that was calculated, which isn't always the one printed. An atom's neighbours are those within 1.2 times the distance of its nearest, with each distance scaled by the two atoms' covalent radii, and any within the sum of those radii.

## The low-lying structures

S22, with 60 atoms in the cell that was calculated:
P1; a 5.497, b 9.521, c 13.456, α 90.0, β 90.0, γ 90.1
Ba 0.500 0.332 0.667
Ba 0.003 0.498 0.499
Ba 0.996 0.165 0.833
Ba 0.504 0.997 0.001
Sr 0.999 0.831 0.667
Sr 0.496 0.998 0.499
Sr 0.996 0.499 0.001
Sr 0.502 0.665 0.833
V 0.493 0.331 0.416
V 0.500 0.996 0.251
V 0.499 0.990 0.748
V 0.499 0.672 0.584
V 0.999 0.165 0.582
V 0.005 0.834 0.418
V 0.993 0.828 0.917
V 0.001 0.500 0.752
V 0.998 0.496 0.249
V 0.001 0.171 0.085
V 0.495 0.665 0.082
V 0.506 0.334 0.918
Pb 0.503 0.664 0.331
Pb 0.998 0.162 0.332
Pb 0.499 0.333 0.169
Pb 0.999 0.830 0.170
O 0.750 0.909 0.831
O 0.274 0.084 0.171
O 0.259 0.917 0.827
O 0.776 0.080 0.166
O 0.507 0.489 0.497
O 0.517 0.174 0.335
O 0.229 0.077 0.661
O 0.250 0.751 0.500
O 0.729 0.077 0.668
O 0.740 0.745 0.505
O 0.983 0.677 0.334
O 0.499 0.832 0.665
O 0.757 0.238 0.503
O 0.737 0.923 0.333
O 0.251 0.240 0.497
O 0.245 0.923 0.336
O 0.000 0.332 0.667
O 0.985 0.988 0.499
O 0.256 0.419 0.331
O 0.771 0.587 0.673
O 0.759 0.422 0.329
O 0.271 0.587 0.665
O 0.007 0.986 0.997
O 0.016 0.673 0.836
O 0.724 0.578 0.163
O 0.749 0.251 0.003
O 0.221 0.584 0.167
O 0.238 0.245 0.005
O 0.493 0.176 0.838
O 0.000 0.333 0.167
O 0.260 0.740 0.002
O 0.241 0.425 0.832
O 0.752 0.738 0.998
O 0.749 0.425 0.838
O 0.499 0.829 0.169
O 0.482 0.491 0.999
Ba has 12 O at 2.73–2.85 Å; Sr has 12 O at 2.64–2.83 Å; V has 6 O at 1.83–2.14 Å; Pb has 12 O at 2.64–2.86 Å.
Volume 11.74 Å³/atom. Energy +1.7 meV/atom.

S23, with 60 atoms in the cell that was calculated:
P-1; a 5.494, b 9.531, c 13.455, α 90.0, β 89.9, γ 90.0
Ba 2i 0.254 0.914 0.916
Ba 2i 0.754 0.415 0.417
Sr 2i 0.750 0.750 0.250
Sr 2i 0.753 0.082 0.584
V 2i 0.256 0.251 0.999
V 2i 0.248 0.583 0.833
V 2i 0.251 0.590 0.332
V 2i 0.249 0.911 0.169
V 2i 0.756 0.753 0.499
V 2i 0.748 0.083 0.335
Pb 2i 0.250 0.250 0.250
Pb 2i 0.251 0.576 0.083
O 2i 0.998 0.670 0.414
O 2i 0.475 0.494 0.754
O 2i 0.490 0.663 0.412
O 2i 0.975 0.498 0.748
O 2i 0.242 0.095 0.081
O 2i 0.231 0.407 0.917
O 2i 0.504 0.833 0.086
O 2i 0.008 0.840 0.089
O 2i 0.250 0.752 0.252
O 2i 0.991 0.342 0.086
O 2i 0.495 0.342 0.082
O 2i 0.750 0.251 0.251
O 2i 0.976 0.996 0.256
O 2i 0.475 0.999 0.249
O 2i 0.742 0.596 0.581
O 2i 0.733 0.908 0.418
O 2i 0.491 0.843 0.585
O 2i 0.998 0.844 0.579
Ba has 12 O at 2.73–2.82 Å; Sr has 12 O at 2.64–2.83 Å; V has 6 O at 1.83–2.12 Å; Pb has 12 O at 2.61–2.87 Å.
Volume 11.74 Å³/atom. Energy +1.8 meV/atom.

S24, with 60 atoms in the cell that was calculated:
P1; a 5.496, b 9.527, c 13.454, α 90.0, β 90.0, γ 90.1
Ba 0.751 0.085 0.915
Ba 0.258 0.912 0.083
Ba 0.254 0.250 0.748
Ba 0.758 0.416 0.580
Sr 0.254 0.250 0.249
Sr 0.754 0.750 0.749
Sr 0.252 0.917 0.581
Sr 0.756 0.082 0.415
V 0.748 0.749 0.998
V 0.755 0.418 0.831
V 0.753 0.411 0.331
V 0.755 0.088 0.168
V 0.251 0.582 0.166
V 0.260 0.249 0.001
V 0.248 0.248 0.496
V 0.255 0.915 0.333
V 0.254 0.908 0.829
V 0.253 0.590 0.664
V 0.753 0.083 0.663
V 0.760 0.753 0.499
Pb 0.758 0.747 0.252
Pb 0.752 0.421 0.079
Pb 0.253 0.577 0.917
Pb 0.261 0.584 0.413
O 0.008 0.332 0.412
O 0.262 0.407 0.577
O 0.513 0.336 0.410
O 0.024 0.505 0.745
O 0.762 0.904 0.079
O 0.773 0.592 0.916
O 0.476 0.495 0.247
O 0.501 0.167 0.086
O 0.979 0.499 0.251
O 0.995 0.160 0.088
O 0.248 0.094 0.919
O 0.755 0.247 0.251
O 0.013 0.658 0.085
O 0.996 0.342 0.913
O 0.508 0.656 0.081
O 0.503 0.342 0.919
O 0.252 0.747 0.252
O 0.236 0.406 0.083
O 0.507 0.830 0.913
O 0.028 0.003 0.254
O 0.013 0.838 0.909
O 0.530 0.999 0.248
O 0.739 0.907 0.580
O 0.270 0.092 0.416
O 0.983 0.996 0.742
O 0.252 0.751 0.746
O 0.483 0.995 0.749
O 0.495 0.663 0.586
O 0.004 0.669 0.581
O 0.527 0.504 0.753
O 0.513 0.156 0.582
O 0.736 0.595 0.415
O 0.004 0.157 0.576
O 0.999 0.842 0.417
O 0.754 0.250 0.748
O 0.492 0.842 0.415
Ba has 12 O at 2.73–2.85 Å; Sr has 12 O at 2.63–2.83 Å; V has 6 O at 1.83–2.14 Å; Pb has 12 O at 2.61–2.89 Å.
Volume 11.74 Å³/atom. Energy +1.8 meV/atom.

S25, with 60 atoms in the cell that was calculated:
P1; a 8.689, b 8.691, c 10.991, α 108.4, β 108.4, γ 101.5
Ba 0.749 0.247 0.997
Ba 0.753 0.585 0.339
Ba 0.747 0.248 0.500
Ba 0.752 0.916 0.167
Sr 0.250 0.082 0.832
Sr 0.251 0.416 0.667
Sr 0.251 0.415 0.169
Sr 0.249 0.749 0.004
V 0.496 0.166 0.170
V 0.008 0.337 0.837
V 0.500 0.832 0.334
V 0.002 0.000 0.504
V 0.492 0.493 0.996
V 0.000 0.663 0.162
V 0.500 0.167 0.671
V 0.008 0.339 0.339
V 0.499 0.833 0.836
V 0.002 0.998 0.999
V 0.492 0.495 0.500
V 0.008 0.669 0.669
Pb 0.750 0.911 0.666
Pb 0.246 0.074 0.332
Pb 0.257 0.758 0.501
Pb 0.748 0.588 0.828
O 0.260 0.092 0.584
O 0.735 0.242 0.242
O 0.261 0.091 0.078
O 0.737 0.242 0.743
O 0.496 0.332 0.833
O 0.007 0.499 0.004
O 0.001 0.492 0.756
O 0.501 0.344 0.586
O 0.487 0.993 0.245
O 0.015 0.836 0.089
O 0.493 0.989 0.494
O 0.011 0.167 0.660
O 0.251 0.417 0.419
O 0.762 0.594 0.600
O 0.250 0.415 0.917
O 0.765 0.589 0.093
O 0.491 0.667 0.177
O 0.010 0.842 0.844
O 0.010 0.840 0.593
O 0.498 0.660 0.927
O 0.499 0.342 0.081
O 0.002 0.172 0.410
O 0.496 0.334 0.333
O 0.002 0.499 0.504
O 0.241 0.739 0.255
O 0.750 0.917 0.421
O 0.240 0.741 0.757
O 0.751 0.910 0.914
O 0.493 0.987 0.991
O 0.009 0.163 0.157
O 0.001 0.167 0.906
O 0.489 0.993 0.746
O 0.501 0.664 0.430
O 0.001 0.487 0.252
O 0.492 0.665 0.679
O 0.007 0.844 0.345
Ba has 12 O at 2.72–2.86 Å; Sr has 12 O at 2.63–2.82 Å; V has 6 O at 1.81–2.13 Å; Pb has 12 O at 2.56–2.91 Å.
Volume 11.75 Å³/atom. Energy +1.8 meV/atom.

S26, with 60 atoms in the cell that was calculated:
P1; a 5.497, b 8.687, c 16.025, α 77.4, β 80.2, γ 71.6
Ba 0.504 0.668 0.333
Ba 0.003 0.165 0.835
Ba 0.500 0.333 0.668
Ba 0.996 0.501 0.501
Sr 0.249 0.084 0.418
Sr 0.753 0.250 0.251
Sr 0.252 0.749 0.752
Sr 0.747 0.916 0.585
V 0.878 0.211 0.044
V 0.621 0.625 0.127
V 0.872 0.882 0.378
V 0.629 0.286 0.456
V 0.374 0.044 0.209
V 0.120 0.457 0.292
V 0.379 0.713 0.543
V 0.124 0.122 0.627
V 0.370 0.378 0.880
V 0.124 0.788 0.959
V 0.874 0.544 0.709
V 0.620 0.955 0.793
Pb 0.005 0.839 0.165
Pb 0.504 0.000 0.004
Pb 0.247 0.419 0.086
Pb 0.744 0.588 0.917
O 0.619 0.799 0.459
O 0.848 0.703 0.043
O 0.112 0.799 0.455
O 0.343 0.711 0.044
O 0.976 0.005 0.007
O 0.737 0.408 0.082
O 0.142 0.969 0.293
O 0.878 0.370 0.375
O 0.648 0.958 0.294
O 0.384 0.368 0.381
O 0.015 0.657 0.330
O 0.749 0.084 0.417
O 0.610 0.125 0.131
O 0.390 0.538 0.205
O 0.113 0.128 0.130
O 0.882 0.534 0.206
O 0.493 0.835 0.167
O 0.261 0.256 0.255
O 0.126 0.288 0.961
O 0.359 0.196 0.544
O 0.616 0.292 0.956
O 0.855 0.207 0.539
O 0.485 0.512 0.504
O 0.238 0.910 0.581
O 0.639 0.468 0.792
O 0.380 0.870 0.878
O 0.146 0.457 0.796
O 0.886 0.870 0.880
O 0.514 0.154 0.832
O 0.251 0.582 0.919
O 0.110 0.628 0.633
O 0.887 0.038 0.704
O 0.617 0.637 0.629
O 0.381 0.029 0.708
O 0.999 0.333 0.668
O 0.759 0.756 0.756
Ba has 12 O at 2.73–2.85 Å; Sr has 12 O at 2.64–2.83 Å; V has 6 O at 1.83–2.13 Å; Pb has 12 O at 2.61–2.88 Å.
Volume 11.74 Å³/atom. Energy +1.8 meV/atom.

S27, with 60 atoms in the cell that was calculated:
P1; a 5.497, b 8.684, c 16.030, α 77.5, β 80.2, γ 71.6
Ba 0.509 0.663 0.335
Ba 0.497 0.998 0.002
Ba 0.504 0.329 0.669
Ba 0.000 0.497 0.502
Sr 0.254 0.080 0.419
Sr 0.758 0.246 0.251
Sr 0.254 0.748 0.753
Sr 0.751 0.913 0.585
V 0.882 0.206 0.045
V 0.627 0.622 0.128
V 0.877 0.878 0.379
V 0.633 0.282 0.458
V 0.380 0.040 0.210
V 0.126 0.452 0.293
V 0.384 0.709 0.544
V 0.128 0.118 0.629
V 0.374 0.376 0.879
V 0.128 0.787 0.957
V 0.880 0.541 0.710
V 0.621 0.952 0.793
Pb 0.009 0.832 0.168
Pb 0.249 0.421 0.087
Pb 0.994 0.168 0.836
Pb 0.753 0.575 0.919
O 0.624 0.795 0.461
O 0.857 0.697 0.044
O 0.117 0.796 0.456
O 0.349 0.707 0.044
O 0.988 0.004 0.006
O 0.741 0.405 0.082
O 0.146 0.966 0.294
O 0.883 0.367 0.376
O 0.652 0.954 0.295
O 0.389 0.365 0.382
O 0.019 0.654 0.331
O 0.753 0.080 0.418
O 0.618 0.120 0.133
O 0.393 0.534 0.206
O 0.118 0.126 0.131
O 0.888 0.528 0.207
O 0.500 0.829 0.169
O 0.265 0.251 0.256
O 0.122 0.289 0.958
O 0.362 0.193 0.545
O 0.622 0.291 0.954
O 0.859 0.204 0.541
O 0.489 0.508 0.506
O 0.242 0.906 0.582
O 0.646 0.463 0.793
O 0.378 0.871 0.877
O 0.149 0.454 0.796
O 0.890 0.869 0.880
O 0.522 0.154 0.831
O 0.255 0.581 0.918
O 0.114 0.624 0.633
O 0.892 0.035 0.705
O 0.621 0.633 0.630
O 0.385 0.027 0.708
O 0.004 0.328 0.670
O 0.762 0.753 0.756
Ba has 12 O at 2.72–2.85 Å; Sr has 12 O at 2.64–2.83 Å; V has 6 O at 1.82–2.13 Å; Pb has 12 O at 2.61–2.87 Å.
Volume 11.74 Å³/atom. Energy +1.8 meV/atom.

S28, with 60 atoms in the cell that was calculated:
P-1; a 8.687, b 8.700, c 10.995, α 71.5, β 71.6, γ 66.4
Ba 2i 0.504 0.833 0.413
Ba 2i 0.498 0.501 0.248
Sr 1b 0.000 0.000 0.500
Sr 2i 0.997 0.666 0.832
Sr 1a 0.000 0.000 0.000
V 2i 0.757 0.078 0.792
V 2i 0.243 0.251 0.875
V 2i 0.751 0.416 0.456
V 2i 0.241 0.921 0.711
V 2i 0.250 0.249 0.369
V 2i 0.749 0.418 0.960
Pb 2i 0.506 0.159 0.079
Pb 2i 0.997 0.342 0.662
O 2i 0.751 0.247 0.137
O 2i 0.249 0.071 0.550
O 2i 0.751 0.922 0.202
O 2i 0.010 0.324 0.927
O 2i 0.485 0.174 0.338
O 2i 0.764 0.577 0.789
O 2i 0.241 0.748 0.618
O 2i 0.238 0.422 0.712
O 2i 0.757 0.249 0.887
O 2i 0.990 0.676 0.577
O 1e 0.500 0.500 0.000
O 2i 0.759 0.571 0.538
O 2i 0.000 0.995 0.753
O 2i 0.512 0.830 0.157
O 2i 0.753 0.242 0.636
O 2i 0.251 0.075 0.048
O 2i 0.754 0.915 0.709
O 2i 0.241 0.427 0.963
O 1h 0.500 0.500 0.500
Ba has 12 O at 2.71–2.86 Å; Sr has 12 O at 2.64–2.80 Å; V has 6 O at 1.81–2.13 Å; Pb has 12 O at 2.61–2.93 Å.
Volume 11.75 Å³/atom. Energy +1.9 meV/atom.

S29, with 30 atoms in the cell that was calculated:
Pm; a 3.931, b 3.878, c 23.328, α 90.0, β 90.0, γ 90.0
Ba 1a 0.983 0.000 0.417
Ba 1a 0.990 0.000 0.745
Sr 1a 0.995 0.000 0.254
Sr 1a 0.984 0.000 0.581
V 1b 0.532 0.500 0.170
V 1b 0.483 0.500 0.333
V 1b 0.483 0.500 0.501
V 1b 0.484 0.500 0.662
V 1b 0.531 0.500 0.831
V 1b 0.539 0.500 0.001
Pb 1a 0.090 0.000 0.086
Pb 1a 0.089 0.000 0.916
O 1a 0.453 0.000 0.170
O 1b 0.450 0.500 0.085
O 1b 0.962 0.500 0.171
O 1a 0.483 0.000 0.332
O 1b 0.476 0.500 0.251
O 1b 0.982 0.500 0.331
O 1a 0.484 0.000 0.502
O 1b 0.483 0.500 0.417
O 1b 0.984 0.500 0.502
O 1a 0.484 0.000 0.661
O 1b 0.485 0.500 0.582
O 1b 0.985 0.500 0.662
O 1a 0.457 0.000 0.833
O 1b 0.483 0.500 0.748
O 1b 0.961 0.500 0.832
O 1a 0.446 0.000 0.001
O 1b 0.449 0.500 0.917
O 1b 0.962 0.500 0.001
Ba has 12 O at 2.74–2.92 Å; Sr has 12 O at 2.65–2.88 Å; V has 5 or 6 O at 1.66–2.02 Å, not counting any longer bonds; Pb has 8 O at 2.40–2.82 Å.
Volume 11.85 Å³/atom. Energy +1.9 meV/atom.

S30, with 60 atoms in the cell that was calculated:
P1; a 5.495, b 9.525, c 13.455, α 90.0, β 90.0, γ 90.0
Ba 0.504 0.334 0.333
Ba 0.996 0.504 0.501
Ba 0.004 0.834 0.833
Ba 0.496 0.003 0.000
Sr 0.000 0.168 0.667
Sr 0.504 0.001 0.501
Sr 0.003 0.501 0.001
Sr 0.497 0.336 0.833
V 0.506 0.671 0.417
V 0.498 0.003 0.251
V 0.502 0.008 0.748
V 0.498 0.329 0.586
V 0.003 0.835 0.583
V 0.994 0.166 0.419
V 0.006 0.172 0.916
V 0.998 0.502 0.752
V 0.002 0.506 0.249
V 0.998 0.829 0.084
V 0.502 0.335 0.082
V 0.494 0.665 0.917
Pb 0.504 0.669 0.666
Pb 0.999 0.840 0.332
Pb 0.500 0.668 0.168
Pb 0.000 0.169 0.166
O 0.248 0.088 0.831
O 0.726 0.914 0.172
O 0.740 0.082 0.828
O 0.223 0.919 0.166
O 0.492 0.513 0.499
O 0.481 0.827 0.336
O 0.773 0.924 0.662
O 0.751 0.249 0.503
O 0.275 0.921 0.668
O 0.259 0.255 0.506
O 0.008 0.323 0.336
O 0.500 0.168 0.667
O 0.242 0.760 0.504
O 0.260 0.077 0.333
O 0.745 0.760 0.499
O 0.752 0.076 0.337
O 0.998 0.668 0.668
O 0.017 0.011 0.500
O 0.747 0.586 0.332
O 0.226 0.413 0.673
O 0.240 0.579 0.329
O 0.725 0.416 0.666
O 0.992 0.014 0.998
O 0.983 0.326 0.835
O 0.272 0.421 0.161
O 0.251 0.749 0.002
O 0.776 0.418 0.168
O 0.762 0.755 0.004
O 0.508 0.823 0.835
O 0.000 0.667 0.166
O 0.741 0.261 0.002
O 0.758 0.575 0.832
O 0.248 0.261 0.997
O 0.251 0.575 0.837
O 0.500 0.168 0.167
O 0.517 0.510 0.998
Ba has 12 O at 2.72–2.81 Å; Sr has 12 O at 2.64–2.83 Å; V has 6 O at 1.83–2.11 Å; Pb has 12 O at 2.62–2.88 Å.
Volume 11.74 Å³/atom. Energy +1.9 meV/atom.

S31, with 60 atoms in the cell that was calculated:
P-1; a 8.689, b 8.691, c 10.990, α 108.4, β 108.5, γ 101.5
Ba 2i 0.497 0.330 0.084
Ba 2i 0.502 0.669 0.416
Sr 2i 0.000 0.499 0.751
Sr 2i 0.999 0.166 0.418
V 2i 0.243 0.578 0.079
V 2i 0.753 0.753 0.255
V 2i 0.249 0.917 0.914
V 2i 0.751 0.083 0.583
V 2i 0.246 0.251 0.247
V 2i 0.758 0.421 0.420
Pb 2i 0.010 0.840 0.086
Pb 2i 0.493 0.999 0.248
O 2i 0.250 0.749 0.237
O 2i 0.757 0.930 0.168
O 2i 0.752 0.574 0.576
O 2i 0.247 0.420 0.169
O 2i 0.990 0.826 0.321
O 2i 0.514 0.677 0.169
O 2i 0.239 0.076 0.081
O 2i 0.761 0.249 0.514
O 2i 0.764 0.923 0.421
O 2i 0.241 0.750 0.985
O 2i 0.011 0.178 0.182
O 1f 0.500 0.000 0.500
O 2i 0.251 0.428 0.924
O 2i 0.755 0.584 0.334
O 2i 0.751 0.253 0.263
O 2i 0.242 0.073 0.334
O 1c 0.000 0.500 0.000
O 2i 0.486 0.324 0.332
O 1d 0.500 0.000 0.000
O 1g 0.000 0.500 0.500
Ba has 12 O at 2.72–2.82 Å; Sr has 12 O at 2.64–2.82 Å; V has 6 O at 1.82–2.11 Å; Pb has 12 O at 2.58–2.90 Å.
Volume 11.74 Å³/atom. Energy +1.9 meV/atom.

S32, with 60 atoms in the cell that was calculated:
P1; a 5.497, b 9.523, c 13.454, α 90.0, β 90.0, γ 89.9
Ba 0.496 0.333 0.668
Ba 0.500 0.668 0.333
Ba 0.003 0.503 0.500
Ba 0.996 0.835 0.166
Sr 0.000 0.168 0.334
Sr 0.497 0.001 0.500
Sr 0.998 0.501 0.999
Sr 0.503 0.334 0.166
V 0.494 0.670 0.585
V 0.504 0.002 0.750
V 0.501 0.008 0.250
V 0.500 0.327 0.414
V 0.999 0.836 0.417
V 0.006 0.166 0.583
V 0.994 0.172 0.085
V 0.001 0.502 0.248
V 0.998 0.506 0.753
V 0.001 0.831 0.916
V 0.499 0.333 0.919
V 0.506 0.666 0.081
Pb 0.003 0.838 0.666
Pb 0.498 0.670 0.832
Pb 0.999 0.166 0.838
Pb 0.493 0.001 0.997
O 0.750 0.088 0.166
O 0.278 0.914 0.831
O 0.260 0.082 0.172
O 0.778 0.920 0.835
O 0.507 0.512 0.504
O 0.519 0.826 0.666
O 0.229 0.923 0.339
O 0.250 0.246 0.498
O 0.730 0.924 0.331
O 0.741 0.254 0.494
O 0.993 0.322 0.664
O 0.501 0.168 0.332
O 0.758 0.761 0.497
O 0.739 0.077 0.668
O 0.252 0.761 0.504
O 0.248 0.075 0.664
O 0.000 0.668 0.333
O 0.983 0.010 0.501
O 0.253 0.586 0.670
O 0.771 0.413 0.327
O 0.761 0.579 0.672
O 0.271 0.413 0.335
O 0.019 0.013 0.001
O 0.015 0.326 0.165
O 0.728 0.420 0.839
O 0.747 0.752 0.998
O 0.223 0.416 0.833
O 0.240 0.755 0.996
O 0.492 0.826 0.163
O 0.000 0.666 0.836
O 0.262 0.260 0.000
O 0.242 0.574 0.168
O 0.755 0.260 0.002
O 0.750 0.576 0.162
O 0.501 0.165 0.836
O 0.485 0.509 0.002
Ba has 12 O at 2.73–2.85 Å; Sr has 12 O at 2.65–2.83 Å; V has 6 O at 1.82–2.14 Å; Pb has 12 O at 2.61–2.89 Å.
Volume 11.74 Å³/atom. Energy +1.9 meV/atom.

S33, with 60 atoms in the cell that was calculated:
P1; a 5.498, b 8.690, c 16.023, α 77.4, β 80.2, γ 71.6
Ba 0.204 0.702 0.870
Ba 0.867 0.368 0.871
Ba 0.530 0.035 0.871
Ba 0.029 0.538 0.370
Sr 0.705 0.201 0.368
Sr 0.447 0.952 0.122
Sr 0.117 0.618 0.121
Sr 0.786 0.285 0.121
V 0.408 0.411 0.744
V 0.499 0.493 0.494
V 0.080 0.076 0.739
V 0.160 0.164 0.495
V 0.736 0.747 0.743
V 0.827 0.830 0.493
V 0.906 0.913 0.245
V 0.999 0.992 0.998
V 0.577 0.575 0.243
V 0.657 0.660 0.001
V 0.237 0.244 0.244
V 0.327 0.324 0.997
Pb 0.946 0.460 0.621
Pb 0.620 0.123 0.618
Pb 0.285 0.783 0.616
Pb 0.356 0.874 0.370
O 0.654 0.662 0.498
O 0.582 0.578 0.738
O 0.116 0.119 0.618
O 0.367 0.369 0.870
O 0.824 0.322 0.491
O 0.720 0.250 0.741
O 0.325 0.317 0.491
O 0.223 0.240 0.744
O 0.801 0.789 0.623
O 0.024 0.034 0.879
O 0.014 0.487 0.001
O 0.411 0.913 0.743
O 0.020 0.996 0.490
O 0.914 0.920 0.745
O 0.440 0.447 0.613
O 0.820 0.816 0.997
O 0.148 0.668 0.496
O 0.091 0.570 0.740
O 0.155 0.158 0.003
O 0.079 0.078 0.240
O 0.620 0.616 0.121
O 0.872 0.874 0.369
O 0.323 0.824 0.000
O 0.711 0.703 0.862
O 0.935 0.950 0.116
O 0.720 0.740 0.244
O 0.294 0.288 0.126
O 0.524 0.534 0.375
O 0.521 0.992 0.495
O 0.908 0.408 0.245
O 0.510 0.498 0.997
O 0.417 0.417 0.245
O 0.219 0.750 0.239
O 0.218 0.198 0.363
O 0.643 0.168 0.000
O 0.591 0.071 0.242
Ba has 12 O at 2.72–2.85 Å; Sr has 12 O at 2.63–2.84 Å; V has 6 O at 1.82–2.16 Å; Pb has 12 O at 2.59–2.88 Å.
Volume 11.74 Å³/atom. Energy +1.9 meV/atom.

S34, with 60 atoms in the cell that was calculated:
P1; a 8.686, b 8.694, c 10.990, α 108.4, β 108.4, γ 101.5
Ba 0.747 0.247 0.997
Ba 0.752 0.585 0.338
Ba 0.747 0.248 0.500
Ba 0.751 0.915 0.167
Sr 0.252 0.415 0.668
Sr 0.250 0.414 0.168
Sr 0.251 0.751 0.503
Sr 0.249 0.749 0.003
V 0.497 0.166 0.171
V 0.006 0.339 0.836
V 0.499 0.832 0.336
V 0.000 0.999 0.502
V 0.492 0.493 0.997
V 0.002 0.664 0.163
V 0.497 0.165 0.670
V 0.009 0.339 0.339
V 0.497 0.832 0.835
V 0.001 0.997 0.000
V 0.492 0.496 0.500
V 0.004 0.667 0.668
Pb 0.241 0.078 0.832
Pb 0.746 0.915 0.670
Pb 0.247 0.073 0.332
Pb 0.743 0.584 0.830
O 0.261 0.091 0.581
O 0.735 0.242 0.242
O 0.261 0.091 0.079
O 0.738 0.241 0.742
O 0.499 0.336 0.832
O 0.006 0.498 0.003
O 0.001 0.492 0.755
O 0.502 0.345 0.585
O 0.487 0.993 0.245
O 0.015 0.837 0.089
O 0.493 0.988 0.493
O 0.010 0.167 0.658
O 0.250 0.420 0.420
O 0.764 0.594 0.598
O 0.250 0.418 0.918
O 0.765 0.589 0.093
O 0.490 0.668 0.177
O 0.011 0.842 0.844
O 0.013 0.839 0.591
O 0.498 0.660 0.926
O 0.500 0.345 0.083
O 0.002 0.172 0.409
O 0.495 0.334 0.332
O 0.004 0.500 0.503
O 0.240 0.739 0.255
O 0.751 0.916 0.420
O 0.241 0.738 0.753
O 0.751 0.910 0.913
O 0.494 0.986 0.991
O 0.009 0.164 0.156
O 0.000 0.167 0.905
O 0.491 0.991 0.744
O 0.500 0.664 0.430
O 0.002 0.489 0.254
O 0.492 0.665 0.677
O 0.008 0.843 0.345
Ba has 12 O at 2.71–2.85 Å; Sr has 12 O at 2.64–2.82 Å; V has 6 O at 1.82–2.13 Å; Pb has 12 O at 2.61–2.91 Å.
Volume 11.74 Å³/atom. Energy +1.9 meV/atom.

S35, with 60 atoms in the cell that was calculated:
P1; a 5.497, b 9.520, c 13.455, α 90.0, β 90.0, γ 90.1
Ba 0.501 0.836 0.667
Ba 0.004 0.002 0.499
Ba 0.000 0.337 0.167
Ba 0.008 0.668 0.834
Sr 0.504 0.502 0.498
Sr 0.007 0.335 0.667
Sr 0.507 0.837 0.166
Sr 0.501 0.169 0.834
V 0.004 0.340 0.418
V 0.998 0.002 0.248
V 0.506 0.170 0.584
V 0.504 0.837 0.415
V 0.011 0.005 0.751
V 0.004 0.660 0.582
V 0.506 0.841 0.919
V 0.498 0.498 0.749
V 0.006 0.668 0.084
V 0.002 0.336 0.915
V 0.510 0.504 0.251
V 0.503 0.165 0.083
Pb 0.500 0.172 0.334
Pb 0.005 0.674 0.332
Pb 0.007 0.002 0.999
Pb 0.505 0.503 0.001
O 0.775 0.256 0.498
O 0.264 0.909 0.334
O 0.266 0.090 0.164
O 0.253 0.923 0.836
O 0.020 0.845 0.167
O 0.017 0.159 0.331
O 0.254 0.095 0.670
O 0.731 0.748 0.494
O 0.755 0.910 0.329
O 0.276 0.256 0.505
O 0.986 0.161 0.831
O 0.505 0.004 0.498
O 0.742 0.916 0.838
O 0.753 0.085 0.167
O 0.234 0.748 0.502
O 0.745 0.095 0.664
O 0.503 0.001 0.001
O 0.997 0.846 0.671
O 0.280 0.752 0.999
O 0.763 0.409 0.835
O 0.764 0.588 0.661
O 0.749 0.417 0.335
O 0.520 0.344 0.668
O 0.512 0.657 0.831
O 0.750 0.594 0.168
O 0.231 0.248 0.994
O 0.256 0.409 0.830
O 0.776 0.756 0.005
O 0.487 0.659 0.332
O 0.004 0.502 0.999
O 0.248 0.411 0.338
O 0.255 0.581 0.664
O 0.727 0.252 0.001
O 0.246 0.594 0.164
O 0.004 0.501 0.500
O 0.495 0.346 0.168
Ba has 12 O at 2.71–2.85 Å; Sr has 12 O at 2.65–2.83 Å; V has 6 O at 1.83–2.14 Å; Pb has 12 O at 2.64–2.86 Å.
Volume 11.73 Å³/atom. Energy +2.0 meV/atom.

S36, with 60 atoms in the cell that was calculated:
P1; a 8.686, b 8.697, c 10.991, α 71.5, β 71.6, γ 66.5
Ba 0.005 0.829 0.914
Ba 0.998 0.167 0.087
Ba 0.003 0.830 0.418
Ba 0.003 0.496 0.253
Sr 0.503 0.332 0.670
Sr 0.502 0.998 0.002
Sr 0.502 0.663 0.334
Sr 0.501 0.997 0.502
V 0.256 0.747 0.628
V 0.750 0.579 0.544
V 0.253 0.415 0.957
V 0.750 0.247 0.872
V 0.260 0.077 0.793
V 0.746 0.920 0.709
V 0.254 0.748 0.130
V 0.752 0.582 0.043
V 0.253 0.414 0.464
V 0.747 0.248 0.376
V 0.259 0.076 0.293
V 0.742 0.920 0.212
Pb 0.010 0.163 0.583
Pb 0.511 0.657 0.836
Pb 0.001 0.497 0.750
Pb 0.500 0.340 0.166
O 0.741 0.747 0.618
O 0.252 0.922 0.704
O 0.512 0.320 0.924
O 0.014 0.822 0.663
O 0.737 0.421 0.713
O 0.263 0.574 0.790
O 0.743 0.426 0.963
O 0.259 0.569 0.040
O 0.502 0.002 0.750
O 0.002 0.498 0.999
O 0.750 0.073 0.551
O 0.251 0.248 0.640
O 0.749 0.082 0.794
O 0.262 0.249 0.885
O 0.490 0.674 0.575
O 0.988 0.175 0.839
O 0.750 0.752 0.865
O 0.252 0.926 0.952
O 0.742 0.746 0.119
O 0.257 0.913 0.209
O 0.511 0.322 0.429
O 0.017 0.824 0.163
O 0.739 0.420 0.213
O 0.265 0.575 0.292
O 0.743 0.425 0.466
O 0.259 0.570 0.540
O 0.501 0.993 0.254
O 0.001 0.494 0.507
O 0.751 0.069 0.050
O 0.253 0.240 0.139
O 0.747 0.080 0.297
O 0.258 0.246 0.390
O 0.492 0.674 0.078
O 0.987 0.171 0.344
O 0.751 0.751 0.365
O 0.251 0.924 0.454
Ba has 12 O at 2.71–2.86 Å; Sr has 12 O at 2.64–2.83 Å; V has 6 O at 1.82–2.14 Å; Pb has 12 O at 2.60–2.88 Å.
Volume 11.74 Å³/atom. Energy +2.0 meV/atom.

S37, with 60 atoms in the cell that was calculated:
P-1; a 8.686, b 8.690, c 10.990, α 71.6, β 71.6, γ 66.5
Ba 2i 0.997 0.170 0.335
Ba 2i 0.998 0.169 0.836
Sr 2i 0.501 0.999 0.749
Sr 2i 0.501 0.666 0.082
V 2i 0.253 0.751 0.377
V 2i 0.749 0.584 0.290
V 2i 0.257 0.078 0.542
V 2i 0.254 0.748 0.878
V 2i 0.749 0.582 0.792
V 2i 0.258 0.079 0.041
Pb 2i 0.510 0.659 0.582
Pb 1g 0.000 0.500 0.500
Pb 1c 0.000 0.500 0.000
O 2i 0.740 0.750 0.365
O 2i 0.252 0.920 0.455
O 2i 0.511 0.322 0.677
O 2i 0.014 0.823 0.411
O 2i 0.739 0.424 0.462
O 2i 0.742 0.426 0.713
O 2i 0.257 0.570 0.790
O 1f 0.500 0.000 0.500
O 2i 0.000 0.499 0.751
O 2i 0.750 0.072 0.299
O 2i 0.250 0.249 0.388
O 2i 0.739 0.749 0.866
O 2i 0.256 0.916 0.956
O 2i 0.510 0.326 0.173
O 2i 0.014 0.823 0.912
O 2i 0.737 0.423 0.961
O 1d 0.500 0.000 0.000
O 2i 0.749 0.073 0.799
O 2i 0.251 0.247 0.888
Ba has 12 O at 2.73–2.82 Å; Sr has 12 O at 2.64–2.82 Å; V has 6 O at 1.82–2.12 Å; Pb has 12 O at 2.59–2.86 Å.
Volume 11.74 Å³/atom. Energy +2.0 meV/atom.

S38, with 60 atoms in the cell that was calculated:
P1; a 5.498, b 9.527, c 13.452, α 90.0, β 90.0, γ 89.9
Ba 0.750 0.918 0.082
Ba 0.258 0.089 0.914
Ba 0.254 0.751 0.249
Ba 0.757 0.584 0.417
Sr 0.253 0.752 0.748
Sr 0.750 0.585 0.915
Sr 0.251 0.086 0.416
Sr 0.756 0.919 0.583
V 0.748 0.255 0.996
V 0.754 0.585 0.164
V 0.753 0.590 0.667
V 0.755 0.913 0.829
V 0.251 0.420 0.831
V 0.260 0.751 0.996
V 0.247 0.754 0.502
V 0.254 0.087 0.664
V 0.253 0.092 0.168
V 0.252 0.413 0.333
V 0.753 0.917 0.334
V 0.759 0.248 0.497
Pb 0.762 0.256 0.742
Pb 0.253 0.422 0.080
Pb 0.262 0.417 0.582
Pb 0.748 0.254 0.242
O 0.006 0.670 0.585
O 0.525 0.498 0.244
O 0.512 0.665 0.588
O 0.025 0.498 0.252
O 0.762 0.097 0.918
O 0.772 0.411 0.080
O 0.478 0.508 0.753
O 0.502 0.833 0.911
O 0.978 0.504 0.748
O 0.993 0.839 0.910
O 0.247 0.908 0.078
O 0.755 0.753 0.748
O 0.011 0.345 0.912
O 0.994 0.660 0.084
O 0.506 0.346 0.917
O 0.504 0.660 0.077
O 0.249 0.255 0.746
O 0.236 0.595 0.915
O 0.507 0.172 0.084
O 0.028 0.997 0.743
O 0.015 0.164 0.087
O 0.530 0.002 0.749
O 0.262 0.595 0.420
O 0.269 0.910 0.581
O 0.983 0.005 0.255
O 0.007 0.334 0.419
O 0.482 0.004 0.248
O 0.493 0.339 0.414
O 0.735 0.407 0.584
O 0.254 0.250 0.252
O 0.513 0.846 0.415
O 0.491 0.160 0.583
O 0.004 0.844 0.420
O 0.998 0.160 0.581
O 0.753 0.752 0.249
O 0.740 0.093 0.419
Ba has 12 O at 2.72–2.84 Å; Sr has 12 O at 2.63–2.83 Å; V has 6 O at 1.81–2.13 Å; Pb has 12 O at 2.57–2.90 Å.
Volume 11.74 Å³/atom. Energy +2.0 meV/atom.

S39, with 60 atoms in the cell that was calculated:
P1; a 5.496, b 8.685, c 16.031, α 77.5, β 80.2, γ 71.6
Ba 0.492 0.998 0.004
Ba 0.001 0.163 0.835
Ba 0.498 0.330 0.669
Ba 0.992 0.501 0.501
Sr 0.249 0.080 0.419
Sr 0.751 0.249 0.252
Sr 0.748 0.579 0.920
Sr 0.251 0.747 0.752
V 0.878 0.207 0.045
V 0.623 0.621 0.129
V 0.872 0.879 0.378
V 0.627 0.286 0.456
V 0.376 0.040 0.211
V 0.119 0.454 0.294
V 0.378 0.710 0.543
V 0.123 0.121 0.626
V 0.368 0.378 0.881
V 0.124 0.783 0.959
V 0.873 0.541 0.710
V 0.618 0.951 0.795
Pb 0.494 0.670 0.334
Pb 0.998 0.830 0.172
Pb 0.246 0.417 0.089
Pb 0.747 0.914 0.589
O 0.615 0.794 0.457
O 0.850 0.696 0.044
O 0.114 0.795 0.454
O 0.346 0.707 0.044
O 0.982 0.006 0.007
O 0.734 0.406 0.083
O 0.145 0.963 0.294
O 0.873 0.372 0.376
O 0.649 0.954 0.294
O 0.381 0.368 0.381
O 0.019 0.658 0.329
O 0.748 0.084 0.415
O 0.610 0.122 0.133
O 0.389 0.535 0.207
O 0.112 0.127 0.132
O 0.883 0.530 0.208
O 0.499 0.827 0.172
O 0.258 0.252 0.258
O 0.118 0.292 0.961
O 0.354 0.196 0.544
O 0.614 0.295 0.955
O 0.854 0.207 0.540
O 0.483 0.509 0.504
O 0.236 0.908 0.580
O 0.638 0.467 0.793
O 0.377 0.866 0.878
O 0.141 0.455 0.797
O 0.883 0.865 0.882
O 0.512 0.152 0.832
O 0.248 0.581 0.919
O 0.111 0.624 0.633
O 0.887 0.035 0.705
O 0.615 0.633 0.629
O 0.380 0.027 0.708
O 0.998 0.330 0.669
O 0.759 0.752 0.757
Ba has 12 O at 2.72–2.85 Å; Sr has 12 O at 2.64–2.83 Å; V has 6 O at 1.83–2.13 Å; Pb has 12 O at 2.62–2.90 Å.
Volume 11.74 Å³/atom. Energy +2.0 meV/atom.

S40, with 60 atoms in the cell that was calculated:
P1; a 5.496, b 8.687, c 16.031, α 77.4, β 80.2, γ 71.6
Ba 0.505 0.669 0.331
Ba 0.005 0.163 0.834
Ba 0.499 0.334 0.667
Ba 0.996 0.502 0.500
Sr 0.249 0.085 0.416
Sr 0.753 0.251 0.249
Sr 0.748 0.584 0.917
Sr 0.747 0.917 0.584
V 0.880 0.211 0.042
V 0.623 0.626 0.125
V 0.872 0.883 0.376
V 0.630 0.286 0.455
V 0.375 0.045 0.207
V 0.120 0.458 0.290
V 0.379 0.714 0.541
V 0.124 0.123 0.625
V 0.371 0.378 0.879
V 0.125 0.787 0.957
V 0.874 0.543 0.709
V 0.619 0.955 0.792
Pb 0.008 0.839 0.163
Pb 0.504 0.998 0.002
Pb 0.249 0.419 0.086
Pb 0.251 0.749 0.746
O 0.620 0.799 0.458
O 0.848 0.703 0.041
O 0.113 0.800 0.453
O 0.345 0.711 0.043
O 0.977 0.006 0.006
O 0.737 0.411 0.079
O 0.143 0.970 0.291
O 0.878 0.371 0.373
O 0.649 0.959 0.292
O 0.385 0.369 0.379
O 0.015 0.658 0.328
O 0.749 0.085 0.415
O 0.610 0.127 0.130
O 0.390 0.539 0.204
O 0.113 0.131 0.129
O 0.883 0.534 0.204
O 0.494 0.836 0.165
O 0.261 0.256 0.254
O 0.123 0.291 0.959
O 0.359 0.197 0.542
O 0.618 0.295 0.953
O 0.855 0.209 0.538
O 0.485 0.513 0.503
O 0.238 0.912 0.578
O 0.642 0.468 0.791
O 0.381 0.871 0.879
O 0.143 0.457 0.796
O 0.882 0.870 0.881
O 0.514 0.155 0.831
O 0.250 0.582 0.919
O 0.110 0.629 0.631
O 0.885 0.040 0.702
O 0.617 0.637 0.627
O 0.382 0.031 0.706
O 0.999 0.334 0.666
O 0.761 0.756 0.755
Ba has 12 O at 2.73–2.85 Å; Sr has 12 O at 2.64–2.84 Å; V has 6 O at 1.83–2.14 Å; Pb has 12 O at 2.61–2.87 Å.
Volume 11.74 Å³/atom. Energy +2.0 meV/atom.

S41, with 60 atoms in the cell that was calculated:
P1; a 5.497, b 8.684, c 16.024, α 77.4, β 80.2, γ 71.6
Ba 0.495 0.999 0.003
Ba 0.003 0.167 0.834
Ba 0.500 0.334 0.667
Ba 0.995 0.503 0.500
Sr 0.251 0.083 0.418
Sr 0.753 0.251 0.251
Sr 0.253 0.750 0.751
Sr 0.747 0.918 0.584
V 0.880 0.208 0.045
V 0.624 0.623 0.128
V 0.873 0.881 0.377
V 0.629 0.288 0.456
V 0.378 0.042 0.210
V 0.122 0.455 0.292
V 0.379 0.713 0.542
V 0.125 0.123 0.626
V 0.371 0.380 0.879
V 0.126 0.788 0.958
V 0.875 0.545 0.708
V 0.620 0.955 0.792
Pb 0.494 0.670 0.333
Pb 0.001 0.830 0.171
Pb 0.249 0.421 0.085
Pb 0.751 0.580 0.918
O 0.619 0.798 0.458
O 0.853 0.700 0.044
O 0.114 0.799 0.455
O 0.346 0.710 0.044
O 0.984 0.009 0.006
O 0.736 0.408 0.083
O 0.146 0.966 0.294
O 0.876 0.374 0.375
O 0.650 0.957 0.294
O 0.384 0.370 0.380
O 0.022 0.661 0.329
O 0.749 0.085 0.416
O 0.613 0.124 0.133
O 0.391 0.538 0.207
O 0.115 0.129 0.131
O 0.884 0.534 0.207
O 0.500 0.830 0.171
O 0.260 0.255 0.256
O 0.121 0.294 0.960
O 0.360 0.197 0.543
O 0.615 0.296 0.955
O 0.856 0.209 0.539
O 0.485 0.512 0.503
O 0.239 0.911 0.580
O 0.640 0.470 0.791
O 0.378 0.870 0.876
O 0.146 0.459 0.795
O 0.887 0.870 0.880
O 0.514 0.156 0.831
O 0.251 0.584 0.918
O 0.112 0.629 0.632
O 0.888 0.039 0.703
O 0.618 0.638 0.628
O 0.382 0.031 0.707
O 0.000 0.334 0.667
O 0.761 0.758 0.754
Ba has 12 O at 2.73–2.84 Å; Sr has 12 O at 2.63–2.82 Å; V has 6 O at 1.83–2.11 Å; Pb has 12 O at 2.63–2.87 Å.
Volume 11.74 Å³/atom. Energy +2.0 meV/atom.

S42, with 60 atoms in the cell that was calculated:
P1; a 5.498, b 8.689, c 16.019, α 77.4, β 80.2, γ 71.6
Ba 0.801 0.288 0.125
Ba 0.127 0.622 0.125
Ba 0.465 0.955 0.124
Ba 0.626 0.123 0.625
Sr 0.044 0.537 0.376
Sr 0.382 0.873 0.377
Sr 0.886 0.371 0.873
Sr 0.215 0.708 0.873
V 0.594 0.581 0.252
V 0.501 0.501 0.500
V 0.924 0.911 0.251
V 0.833 0.830 0.498
V 0.254 0.247 0.255
V 0.173 0.162 0.499
V 0.095 0.080 0.750
V 0.006 0.998 0.999
V 0.425 0.415 0.749
V 0.333 0.333 0.997
V 0.756 0.748 0.752
V 0.676 0.662 0.994
Pb 0.716 0.208 0.376
Pb 0.294 0.788 0.625
Pb 0.545 0.045 0.875
Pb 0.954 0.461 0.625
O 0.816 0.336 0.496
O 0.920 0.412 0.254
O 0.892 0.872 0.381
O 0.620 0.621 0.133
O 0.678 0.663 0.495
O 0.752 0.745 0.257
O 0.187 0.657 0.497
O 0.240 0.754 0.255
O 0.215 0.203 0.376
O 0.964 0.955 0.125
O 0.014 0.003 0.501
O 0.109 0.084 0.251
O 0.505 0.995 0.501
O 0.611 0.073 0.255
O 0.532 0.538 0.371
O 0.308 0.290 0.117
O 0.314 0.328 0.501
O 0.414 0.405 0.251
O 0.316 0.836 0.994
O 0.420 0.909 0.749
O 0.393 0.377 0.879
O 0.118 0.123 0.631
O 0.176 0.166 0.992
O 0.250 0.249 0.755
O 0.689 0.158 0.995
O 0.743 0.256 0.752
O 0.715 0.703 0.873
O 0.466 0.460 0.625
O 0.511 0.507 0.998
O 0.614 0.582 0.749
O 0.008 0.499 0.996
O 0.114 0.576 0.754
O 0.036 0.035 0.869
O 0.818 0.782 0.619
O 0.822 0.826 0.998
O 0.921 0.902 0.749
Ba has 12 O at 2.73–2.85 Å; Sr has 12 O at 2.64–2.83 Å; V has 6 O at 1.83–2.16 Å; Pb has 12 O at 2.63–2.85 Å.
Volume 11.74 Å³/atom. Energy +2.0 meV/atom.

S43, with 60 atoms in the cell that was calculated:
P1; a 5.496, b 8.692, c 16.023, α 77.4, β 80.2, γ 71.6
Ba 0.800 0.288 0.124
Ba 0.125 0.622 0.126
Ba 0.462 0.955 0.124
Ba 0.624 0.122 0.626
Sr 0.382 0.870 0.376
Sr 0.712 0.206 0.375
Sr 0.885 0.371 0.873
Sr 0.213 0.707 0.873
V 0.595 0.579 0.252
V 0.504 0.497 0.500
V 0.922 0.912 0.251
V 0.832 0.831 0.499
V 0.252 0.246 0.256
V 0.173 0.159 0.498
V 0.095 0.079 0.750
V 0.003 0.998 0.998
V 0.426 0.413 0.750
V 0.331 0.333 0.997
V 0.755 0.747 0.752
V 0.674 0.662 0.994
Pb 0.047 0.541 0.378
Pb 0.299 0.781 0.626
Pb 0.542 0.044 0.876
Pb 0.966 0.459 0.625
O 0.810 0.335 0.496
O 0.918 0.410 0.253
O 0.888 0.877 0.381
O 0.619 0.621 0.132
O 0.674 0.664 0.495
O 0.748 0.746 0.257
O 0.184 0.658 0.496
O 0.238 0.755 0.254
O 0.216 0.201 0.376
O 0.962 0.956 0.124
O 0.009 0.005 0.500
O 0.105 0.084 0.252
O 0.505 0.997 0.500
O 0.609 0.073 0.255
O 0.529 0.535 0.370
O 0.306 0.289 0.116
O 0.314 0.327 0.501
O 0.417 0.401 0.251
O 0.314 0.836 0.994
O 0.418 0.908 0.749
O 0.391 0.378 0.878
O 0.116 0.123 0.631
O 0.175 0.166 0.992
O 0.247 0.249 0.754
O 0.686 0.158 0.994
O 0.740 0.256 0.752
O 0.713 0.702 0.873
O 0.458 0.460 0.624
O 0.509 0.507 0.998
O 0.610 0.582 0.748
O 0.006 0.499 0.996
O 0.111 0.576 0.753
O 0.033 0.035 0.868
O 0.815 0.783 0.619
O 0.820 0.825 0.998
O 0.919 0.902 0.749
Ba has 12 O at 2.72–2.86 Å; Sr has 12 O at 2.64–2.82 Å; V has 6 O at 1.83–2.17 Å; Pb has 12 O at 2.61–2.89 Å.
Volume 11.74 Å³/atom. Energy +2.0 meV/atom.

S44, with 60 atoms in the cell that was calculated:
P1; a 5.495, b 9.525, c 13.457, α 90.0, β 90.0, γ 90.0
Ba 0.500 0.837 0.666
Ba 0.509 0.166 0.333
Ba 0.007 0.667 0.833
Ba 0.504 0.501 0.000
Sr 0.505 0.501 0.499
Sr 0.007 0.333 0.666
Sr 0.004 0.002 0.001
Sr 0.501 0.169 0.832
V 0.006 0.340 0.417
V 0.000 0.001 0.249
V 0.507 0.169 0.584
V 0.505 0.835 0.417
V 0.010 0.005 0.750
V 0.003 0.661 0.581
V 0.504 0.843 0.918
V 0.497 0.499 0.748
V 0.004 0.668 0.084
V 0.002 0.334 0.915
V 0.512 0.501 0.252
V 0.505 0.163 0.082
Pb 0.008 0.001 0.499
Pb 0.007 0.671 0.331
Pb 0.010 0.334 0.165
Pb 0.503 0.830 0.169
O 0.779 0.253 0.499
O 0.263 0.910 0.335
O 0.260 0.093 0.161
O 0.253 0.923 0.835
O 0.021 0.846 0.167
O 0.013 0.157 0.332
O 0.252 0.095 0.670
O 0.729 0.747 0.496
O 0.758 0.910 0.331
O 0.278 0.257 0.505
O 0.988 0.160 0.832
O 0.503 0.002 0.500
O 0.744 0.916 0.839
O 0.760 0.087 0.165
O 0.230 0.751 0.502
O 0.745 0.095 0.665
O 0.504 0.003 0.000
O 0.996 0.847 0.669
O 0.274 0.755 0.998
O 0.764 0.409 0.835
O 0.765 0.588 0.661
O 0.487 0.657 0.333
O 0.522 0.344 0.667
O 0.511 0.658 0.829
O 0.753 0.593 0.170
O 0.232 0.248 0.995
O 0.255 0.408 0.829
O 0.777 0.755 0.005
O 0.245 0.594 0.165
O 0.004 0.500 0.002
O 0.246 0.412 0.338
O 0.256 0.581 0.663
O 0.734 0.248 0.001
O 0.491 0.345 0.169
O 0.005 0.501 0.500
O 0.752 0.417 0.334
Ba has 12 O at 2.72–2.85 Å; Sr has 12 O at 2.64–2.83 Å; V has 6 O at 1.83–2.14 Å; Pb has 12 O at 2.64–2.86 Å.
Volume 11.74 Å³/atom. Energy +2.0 meV/atom.

S45, with 60 atoms in the cell that was calculated:
P1; a 8.685, b 8.691, c 10.991, α 71.6, β 71.6, γ 66.5
Ba 0.999 0.169 0.335
Ba 0.005 0.830 0.664
Ba 0.003 0.833 0.163
Ba 0.001 0.499 0.999
Sr 0.501 0.998 0.748
Sr 0.502 0.666 0.082
Sr 0.503 0.334 0.917
Sr 0.500 0.001 0.250
V 0.254 0.750 0.376
V 0.751 0.583 0.291
V 0.253 0.415 0.709
V 0.746 0.250 0.624
V 0.258 0.079 0.541
V 0.745 0.922 0.457
V 0.255 0.750 0.877
V 0.750 0.581 0.791
V 0.253 0.418 0.207
V 0.750 0.250 0.119
V 0.260 0.078 0.039
V 0.744 0.922 0.958
Pb 0.509 0.663 0.580
Pb 0.495 0.342 0.413
Pb 0.001 0.499 0.501
Pb 0.004 0.168 0.825
O 0.741 0.750 0.365
O 0.254 0.918 0.455
O 0.512 0.321 0.676
O 0.015 0.824 0.410
O 0.741 0.423 0.462
O 0.262 0.575 0.538
O 0.743 0.424 0.713
O 0.258 0.570 0.788
O 0.502 0.998 0.501
O 0.001 0.495 0.748
O 0.751 0.072 0.298
O 0.252 0.247 0.387
O 0.751 0.080 0.545
O 0.259 0.248 0.636
O 0.491 0.676 0.324
O 0.989 0.177 0.591
O 0.753 0.750 0.612
O 0.250 0.928 0.702
O 0.742 0.748 0.865
O 0.258 0.916 0.955
O 0.511 0.325 0.173
O 0.015 0.828 0.911
O 0.737 0.422 0.960
O 0.265 0.578 0.038
O 0.744 0.429 0.211
O 0.260 0.573 0.286
O 0.502 0.000 0.998
O 0.002 0.501 0.251
O 0.752 0.074 0.798
O 0.254 0.244 0.886
O 0.745 0.085 0.042
O 0.261 0.252 0.132
O 0.492 0.674 0.825
O 0.987 0.173 0.088
O 0.748 0.756 0.113
O 0.254 0.926 0.200
Ba has 12 O at 2.72–2.85 Å; Sr has 12 O at 2.64–2.83 Å; V has 6 O at 1.82–2.13 Å; Pb has 12 O at 2.59–2.88 Å.
Volume 11.74 Å³/atom. Energy +2.0 meV/atom.

S46, with 60 atoms in the cell that was calculated:
P1; a 5.496, b 9.526, c 13.456, α 90.0, β 90.0, γ 90.0
Ba 0.995 0.335 0.168
Ba 0.002 0.666 0.833
Ba 0.494 0.837 0.665
Ba 0.498 0.501 0.000
Sr 0.500 0.500 0.499
Sr 0.496 0.168 0.832
Sr 0.502 0.834 0.168
Sr 0.999 0.001 0.999
V 0.506 0.502 0.252
V 0.499 0.835 0.416
V 0.503 0.168 0.583
V 0.492 0.499 0.748
V 0.001 0.339 0.417
V 0.997 0.661 0.581
V 0.004 0.003 0.750
V 0.997 0.333 0.915
V 0.000 0.667 0.084
V 0.994 0.999 0.248
V 0.499 0.842 0.919
V 0.499 0.161 0.083
Pb 0.497 0.167 0.335
Pb 0.002 0.673 0.333
Pb 0.001 0.328 0.668
Pb 0.999 0.004 0.496
O 0.723 0.747 0.495
O 0.743 0.414 0.336
O 0.517 0.344 0.666
O 0.491 0.343 0.170
O 0.250 0.408 0.829
O 0.246 0.095 0.669
O 0.756 0.407 0.835
O 0.738 0.093 0.665
O 0.999 0.502 0.498
O 0.500 0.003 0.497
O 0.758 0.590 0.660
O 0.774 0.250 0.498
O 0.253 0.584 0.662
O 0.276 0.255 0.502
O 0.481 0.657 0.333
O 0.015 0.155 0.333
O 0.223 0.752 0.500
O 0.242 0.411 0.338
O 0.228 0.246 0.994
O 0.248 0.923 0.835
O 0.013 0.845 0.167
O 0.991 0.846 0.669
O 0.754 0.909 0.331
O 0.747 0.593 0.170
O 0.262 0.909 0.333
O 0.241 0.595 0.164
O 0.500 0.000 0.001
O 0.999 0.501 0.000
O 0.258 0.088 0.162
O 0.269 0.756 0.998
O 0.748 0.082 0.167
O 0.769 0.755 0.006
O 0.982 0.159 0.832
O 0.505 0.657 0.829
O 0.728 0.245 0.002
O 0.739 0.915 0.839
Ba has 12 O at 2.73–2.85 Å; Sr has 12 O at 2.64–2.84 Å; V has 6 O at 1.82–2.14 Å; Pb has 12 O at 2.60–2.88 Å.
Volume 11.74 Å³/atom. Energy +2.0 meV/atom.

S1632, with 30 atoms in the cell that was calculated:
P1; a 7.421, b 8.547, c 8.581, α 92.3, β 101.0, γ 100.2
Ba 0.539 0.900 0.153
Ba 0.306 0.316 0.060
Sr 0.806 0.592 0.818
Sr 0.622 0.970 0.707
V 0.482 0.533 0.444
V 0.671 0.275 0.387
V 0.853 0.255 0.113
V 0.966 0.953 0.024
V 0.191 0.881 0.798
V 0.354 0.607 0.729
Pb 0.987 0.616 0.436
Pb 0.142 0.214 0.459
O 0.466 0.614 0.270
O 0.689 0.102 0.467
O 0.417 0.797 0.866
O 0.762 0.064 0.976
O 0.930 0.883 0.803
O 0.547 0.689 0.622
O 0.934 0.395 0.998
O 0.876 0.786 0.099
O 0.724 0.474 0.520
O 0.105 0.655 0.716
O 0.247 0.501 0.515
O 0.912 0.356 0.333
O 0.269 0.998 0.665
O 0.442 0.468 0.837
O 0.043 0.138 0.189
O 0.417 0.308 0.378
O 0.611 0.226 0.165
O 0.225 0.987 0.005
Ba has 6 or 7 O at 2.52–2.98 Å (uncounted ones from 3.04); Sr has 6 or 7 O at 2.39–2.78 Å; V has 5 O at 1.67–2.00 Å, not counting any longer bonds; Pb has 4 O at 2.29–2.43 Å; V–V contacts of 2.87–2.90 Å.
Volume 17.48 Å³/atom. Energy +26.5 meV/atom.
By those neighbours, the Ba polyhedra share corners and edges with one another and form chains; the Sr polyhedra share edges with one another and form isolated groups; the V polyhedra share edges with one another and form chains; the Pb polyhedra share edges with one another and form isolated groups. All the bonds between cations and anions together form a three-dimensional network.

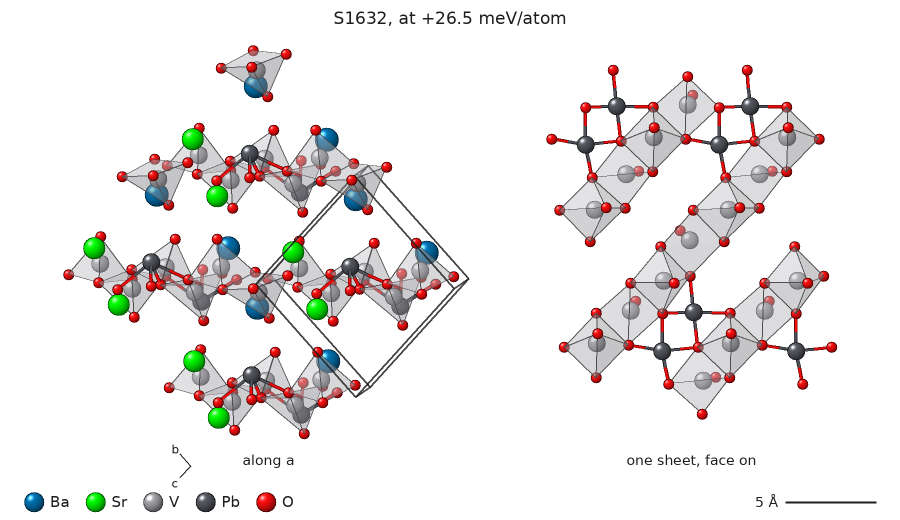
S1632, at +26.5 meV/atom, seen along a (left) and as one sheet, face on (right), with its conventional cell outlined. Polyhedra are drawn round V, and the bonds of Ba and Sr are left out.

S1633, with 30 atoms in the cell that was calculated:
P1; a 7.226, b 8.283, c 8.317, α 106.4, β 92.8, γ 91.9
Ba 0.533 0.001 0.959
Ba 0.812 0.850 0.361
Sr 0.167 0.671 0.646
Sr 0.481 0.495 0.015
V 0.956 0.572 0.973
V 0.042 0.940 0.028
V 0.301 0.901 0.301
V 0.391 0.269 0.357
V 0.621 0.222 0.652
V 0.701 0.589 0.690
Pb 0.155 0.139 0.688
Pb 0.836 0.371 0.304
O 0.841 0.626 0.526
O 0.771 0.075 0.657
O 0.501 0.682 0.758
O 0.445 0.221 0.801
O 0.095 0.774 0.135
O 0.890 0.736 0.865
O 0.171 0.962 0.851
O 0.147 0.476 0.891
O 0.859 0.040 0.119
O 0.816 0.548 0.142
O 0.452 0.093 0.457
O 0.246 0.069 0.194
O 0.532 0.303 0.190
O 0.478 0.788 0.203
O 0.226 0.401 0.431
O 0.174 0.874 0.474
O 0.755 0.432 0.809
O 0.602 0.379 0.522
Ba has 7 O at 2.60–3.08 Å; Sr has 6 or 7 O at 2.45–2.94 Å (uncounted ones from 2.98); V has 5 O at 1.67–2.08 Å, not counting any longer bonds; Pb has 3 or 4 O at 2.26–2.53 Å.
Volume 15.88 Å³/atom. Energy +26.8 meV/atom.
By those neighbours, the Ba polyhedra share edges with one another and form isolated groups; the Sr polyhedra share corners with one another and form isolated groups; the V polyhedra share corners and edges with one another and form chains; no two Pb share an anion. All the bonds between cations and anions together form a three-dimensional network.

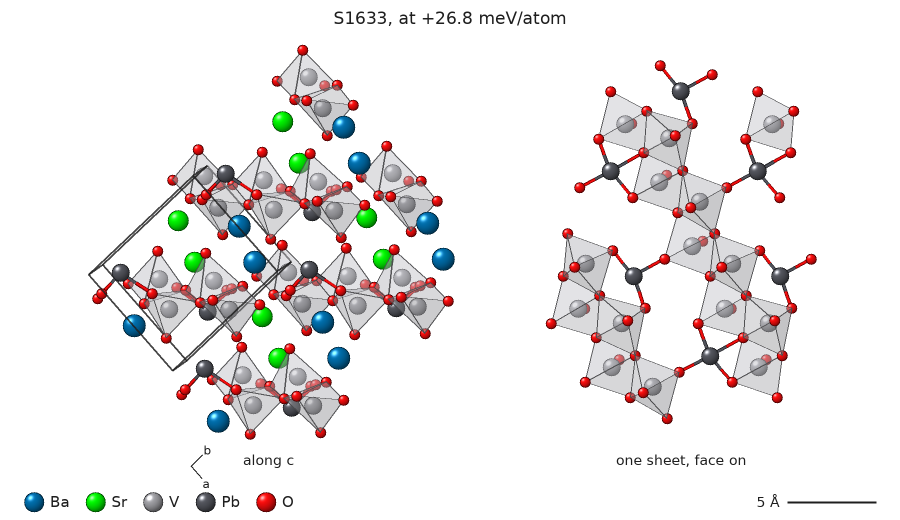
S1633, at +26.8 meV/atom, seen along c (left) and as one sheet, face on (right), with its conventional cell outlined. Polyhedra are drawn round V, and the bonds of Ba and Sr are left out.

S1677, with 30 atoms in the cell that was calculated:
P1; a 5.483, b 5.494, c 13.268, α 100.3, β 99.2, γ 90.0
Ba 0.490 0.044 0.988
Ba 0.634 0.624 0.195
Sr 0.765 0.746 0.497
Sr 0.256 0.251 0.498
V 0.017 0.495 0.969
V 0.694 0.182 0.357
V 0.202 0.675 0.346
V 0.316 0.445 0.765
V 0.333 0.836 0.654
V 0.815 0.318 0.652
Pb 0.895 0.886 0.791
Pb 0.083 0.120 0.208
O 0.670 0.133 0.202
O 0.145 0.606 0.214
O 0.518 0.508 0.661
O 0.510 0.331 0.849
O 0.024 0.620 0.655
O 0.633 0.007 0.658
O 0.268 0.768 0.515
O 0.766 0.239 0.508
O 0.307 0.603 0.018
O 0.463 0.446 0.365
O 0.980 0.219 0.009
O 0.821 0.705 0.017
O 0.997 0.442 0.827
O 0.366 0.808 0.798
O 0.959 0.933 0.355
O 0.145 0.142 0.672
O 0.461 0.942 0.354
O 0.962 0.427 0.361
Ba has 7 or 10 O at 2.60–2.99 Å; Sr has 10 O at 2.54–2.81 Å; V has 4 to 6 O at 1.63–2.18 Å, not counting any longer bonds; Pb has 4 O at 2.25–2.67 Å (uncounted ones from 2.76); V–V contacts of 2.82 Å.
Volume 12.94 Å³/atom. Energy +31.4 meV/atom.
By those neighbours, the Ba polyhedra share corners and faces with one another and form sheets; the Sr polyhedra share corners and faces with one another and form sheets; the V polyhedra share corners and edges with one another and form sheets; no two Pb share an anion. All the bonds between cations and anions together form a three-dimensional network.

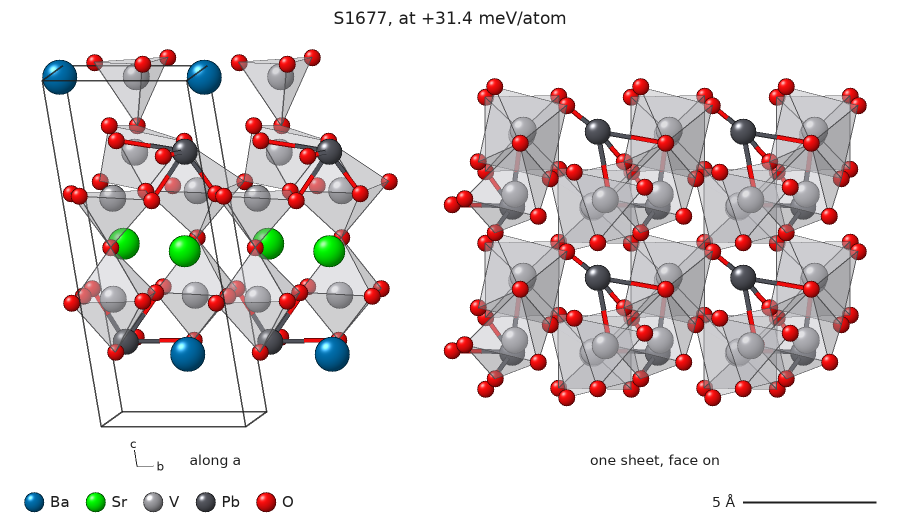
S1677, at +31.4 meV/atom, seen along a (left) and as one sheet, face on (right), with its conventional cell outlined. Polyhedra are drawn round V, and the bonds of Ba and Sr are left out.

The lowest state's formation energy from the elements is -2.605 eV per atom. It lies at +57.2 meV/atom against the lowest mixture of the competing phases that were tried. At 0 K in this potential, BaSrV3PbO9 is unstable against decomposition into Ba3V2O8, Sr3V2O8, VPbO3, SrV2O5 and Pb. In this potential, at 100 K BaSrV3PbO9 is unstable, and would split into Ba3V2O8, Pb, Sr3V2O8, SrV2O5 and VPbO3; at 200 and 300 K it is unstable, and would split into Ba3V2O8, Pb, Sr3V2O8, SrV2O5 and V5Pb2O12; at 450 K it is unstable, and would split into Ba3V2O8, Pb, Sr3V2O8, V5Pb2O12 and V6PbO11; at 600 K it is unstable, and would split into Ba3V2O8, Ba3V4PbO14, Pb, Sr3V2O8 and V6PbO11; at 750 and 900 K it is unstable, and would split into Ba3V2O8, Pb, Sr3V2O8, V2Pb3O8 and V6PbO11.
